# The electronic structure of Ba12Zr2Ti2Si3Ge3Pb2O36, state by state (part 2 of 2)

The nominal charges in Ba12Zr2Ti2Si3Ge3Pb2O36 are Ba +2, Zr +4, Ti +4, Si +4, Ge +4, Pb +4 and O -2. A search with a learned interatomic potential found its low states, of which a few were chosen to stand for the rest. The states were relaxed in DFT (VASP 6.6.1, r²SCAN+rVV10, PAW, a cutoff of 600 eV, no spin-orbit coupling and no U), keeping their symmetry. They were picked by the potential's energies, as the lowest states of the close polymorphs and of some unlike ones, with samples of the orderings, so some low states are left out. The relaxations used a coarser k-mesh than the final energies and bands. A structure is given by its space group, its conventional cell in Å and degrees, and one atom of each site, with its Wyckoff position and fractional coordinates. Wave vectors and meshes refer to the primitive cell that was calculated, which isn't always the one printed. An atom's neighbours are those within 1.2 times the distance of its nearest, with each distance scaled by the two atoms' covalent radii, and any within the sum of those radii.

F3-2, an ordering of polymorph F3, has 60 atoms in the cell that was calculated.
Its relaxation, from the learned potential's structure, with the volume in Å³/atom, the pressure in GPa, the largest force in eV/Å and the energy in meV/atom above the last step's:
14.589 +1.47 0.447 +1.28
14.680 -0.03 0.116 +0.08
14.720 -0.13 0.058 +0.05
14.697 -0.01 0.031 +0.01
14.642 +0.20 0.244 +0.29
14.689 -0.02 0.016 0.00
Relaxed:
P1; a 10.161, b 10.337, c 10.381, α 67.5, β 61.1, γ 78.2
Ba 0.344 0.616 0.484
Ba 0.977 0.877 0.379
Ba 0.983 0.617 0.131
Ba 0.636 0.886 0.064
Ba 0.641 0.616 0.777
Ba 0.309 0.886 0.699
Ba 0.317 0.128 0.947
Ba 0.992 0.391 0.871
Ba 0.977 0.144 0.601
Ba 0.624 0.332 0.587
Ba 0.626 0.098 0.345
Ba 0.346 0.331 0.208
Zr 0.311 0.739 0.098
Zr 0.978 0.002 0.004
Ti 0.994 0.519 0.495
Ti 0.988 0.237 0.232
Si 0.615 0.965 0.728
Si 0.701 0.737 0.383
Si 0.290 0.981 0.311
Ge 0.258 0.253 0.608
Ge 0.689 0.268 0.917
Ge 0.286 0.520 0.869
Pb 0.961 0.776 0.745
Pb 0.656 0.493 0.175
O 0.978 0.607 0.621
O 0.312 0.871 0.216
O 0.151 0.622 0.803
O 0.157 0.883 0.035
O 0.121 0.633 0.302
O 0.492 0.854 0.896
O 0.660 0.642 0.312
O 0.974 0.879 0.898
O 0.919 0.405 0.422
O 0.731 0.869 0.628
O 0.788 0.639 0.970
O 0.211 0.887 0.495
O 0.308 0.613 0.976
O 0.508 0.071 0.654
O 0.451 0.608 0.174
O 0.554 0.814 0.482
O 0.803 0.642 0.472
O 0.818 0.862 0.229
O 0.997 0.129 0.114
O 0.456 0.536 0.704
O 0.171 0.105 0.271
O 0.141 0.381 0.528
O 0.118 0.140 0.791
O 0.525 0.356 0.380
O 0.695 0.048 0.775
O 0.053 0.354 0.312
O 0.784 0.117 0.989
O 0.873 0.386 0.166
O 0.854 0.145 0.415
O 0.194 0.365 0.009
O 0.316 0.146 0.495
O 0.658 0.370 0.037
O 0.312 0.343 0.685
O 0.516 0.270 0.924
O 0.452 0.045 0.238
O 0.819 0.362 0.725
Ba has 8 to 12 O at 2.56–3.28 Å (uncounted ones from 3.10); Zr has 6 O at 1.98–2.21 Å; Ti has 5 O at 1.74–2.18 Å, not counting any longer bonds; Si has 4 O at 1.60–1.69 Å; Ge has 4 O at 1.72–1.83 Å; Pb has 5 O at 2.01–2.66 Å (uncounted ones from 2.47); O–O contacts of 1.45 Å.
By those neighbours, the Ba polyhedra share corners, edges and faces with one another and form a three-dimensional network; the Zr polyhedra share corners with one another and form isolated groups; no two Ti share an anion; no two Si share an anion; no two Ge share an anion; the Pb polyhedra share corners with one another and form isolated groups. All the bonds between cations and anions together form a three-dimensional network.

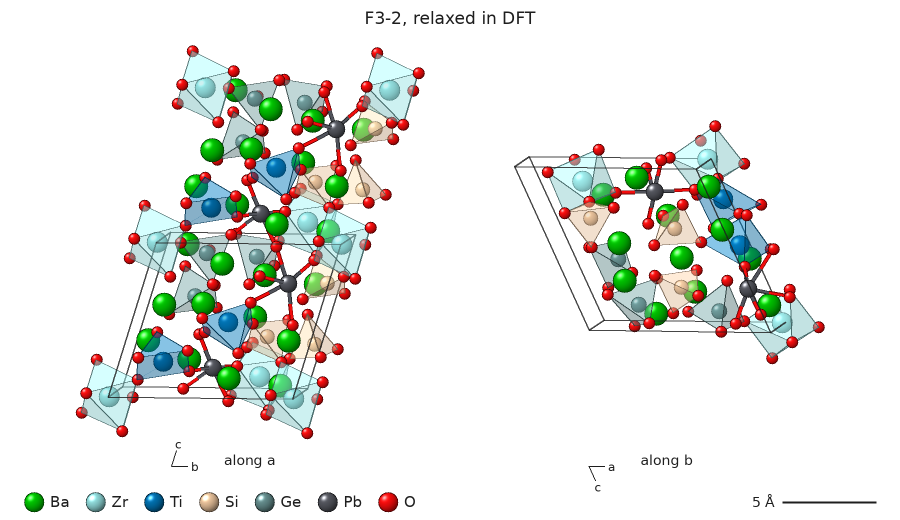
F3-2, relaxed in DFT, seen along a (left) and along b (right), with its conventional cell outlined. Polyhedra are drawn round Zr, Ti, Si and Ge, and the bonds of Ba are left out.

Volume 14.69 Å³/atom. Energy +18.0 meV/atom above DFT's lowest, where the learned potential had +18.6 above its own lowest of these.
On the final k-mesh, 3×3×3, the largest force is 0.017 eV/Å.
The gap is 2.74 eV, and the smallest direct one 2.75 eV.
The valence top lies at k = (0.000, -0.333, 0.333) in the calculated cell's axes, and is 71% O p and 19% Pb s. Its inverse masses along x, y and z are 0.19, 0.30 and 0.23 per electron mass.
The conduction bottom lies at k = (0.333, 0.333, 0.000) in the calculated cell's axes, and is 39% O p, 31% Pb s, 8% Ti d, 6% O s and 6% Pb p. Its inverse masses along x, y and z are 0.08, 0.14 and 0.13 per electron mass.
The relaxation and the bands in r²SCAN+rVV10 took 12345 s on 16 CPU cores (AMD EPYC).
In our DFT code, on that code's own k-mesh, r²SCAN without rVV10 gives a gap of 2.75 eV and the hybrid with 24.6% exact exchange 4.54 eV. That share is 1/ε∞, with ε∞ = 4.07 from r²SCAN's linear response for F1-1, since this one's own ε∞ wasn't calculated. Adding the shift gives 4.53 eV.
The density of states per eV and atom, smeared by 0.1 eV, against the energy in eV from the valence top. An orbital's share counts only what lies in the atoms' spheres. Energies with no states are left out. Columns: total, O p, Ti d, Zr d, Ba d.
-8.0: 0.12 0.03 0.00 0.00 0.00
-7.8: 0.01 0.00 0.00 0.00 0.00
-7.6: 0.03 0.01 0.00 0.00 0.00
-7.4: 0.16 0.05 0.00 0.00 0.00
-7.2: 0.14 0.05 0.00 0.00 0.00
-7.0: 0.07 0.03 0.00 0.00 0.00
-6.8: 0.14 0.05 0.00 0.00 0.00
-6.6: 0.12 0.04 0.00 0.00 0.00
-6.4: 0.12 0.05 0.00 0.00 0.00
-6.2: 0.20 0.09 0.00 0.00 0.00
-6.0: 0.22 0.11 0.00 0.00 0.00
-5.8: 0.13 0.08 0.00 0.00 0.00
-5.6: 0.01 0.01 0.00 0.00 0.00
-5.4: 0.03 0.02 0.00 0.00 0.00
-5.2: 0.14 0.08 0.00 0.00 0.00
-5.0: 0.18 0.10 0.01 0.00 0.00
-4.8: 0.30 0.17 0.01 0.00 0.00
-4.6: 0.36 0.20 0.01 0.01 0.00
-4.4: 0.43 0.23 0.01 0.00 0.00
-4.2: 0.50 0.27 0.01 0.01 0.00
-4.0: 0.59 0.32 0.01 0.01 0.00
-3.8: 0.63 0.35 0.01 0.01 0.00
-3.6: 0.51 0.28 0.01 0.01 0.00
-3.4: 0.46 0.25 0.01 0.01 0.00
-3.2: 0.54 0.30 0.02 0.01 0.00
-3.0: 0.60 0.34 0.02 0.01 0.00
-2.8: 0.67 0.39 0.02 0.01 0.00
-2.6: 0.70 0.42 0.02 0.00 0.00
-2.4: 0.75 0.46 0.01 0.00 0.01
-2.2: 0.90 0.56 0.01 0.00 0.01
-2.0: 0.99 0.64 0.01 0.00 0.01
-1.8: 1.01 0.66 0.01 0.00 0.01
-1.6: 1.05 0.71 0.01 0.00 0.01
-1.4: 1.20 0.82 0.01 0.00 0.01
-1.2: 1.05 0.73 0.00 0.00 0.01
-1.0: 0.91 0.64 0.00 0.00 0.01
-0.8: 0.82 0.58 0.00 0.00 0.00
-0.6: 0.57 0.42 0.00 0.00 0.00
-0.4: 0.31 0.23 0.00 0.00 0.00
-0.2: 0.17 0.12 0.00 0.00 0.00
0.0: 0.13 0.08 0.00 0.00 0.00
0.2: 0.01 0.01 0.00 0.00 0.00
2.6: 0.04 0.01 0.00 0.00 0.00
2.8: 0.12 0.04 0.01 0.00 0.00
3.0: 0.01 0.00 0.00 0.00 0.00
3.2: 0.08 0.01 0.05 0.00 0.00
3.4: 0.13 0.02 0.08 0.00 0.00
3.6: 0.24 0.03 0.15 0.01 0.00
3.8: 0.15 0.02 0.09 0.01 0.00
4.0: 0.18 0.02 0.10 0.01 0.00
4.2: 0.20 0.02 0.10 0.01 0.00
4.4: 0.18 0.02 0.03 0.04 0.01
4.6: 0.28 0.03 0.03 0.08 0.01
4.8: 0.37 0.05 0.06 0.09 0.01
5.0: 0.25 0.04 0.05 0.04 0.01
5.2: 0.26 0.04 0.02 0.04 0.02
5.4: 0.41 0.05 0.02 0.07 0.04
5.6: 0.45 0.07 0.03 0.05 0.05
5.8: 0.44 0.07 0.03 0.03 0.05
6.0: 0.44 0.06 0.05 0.02 0.06
6.2: 0.46 0.06 0.07 0.02 0.06
6.4: 0.49 0.06 0.05 0.01 0.08
6.6: 0.51 0.05 0.03 0.01 0.09
6.8: 0.53 0.05 0.02 0.01 0.10
7.0: 0.56 0.06 0.02 0.01 0.12
7.2: 0.60 0.06 0.01 0.01 0.13
7.4: 0.59 0.06 0.01 0.01 0.13
7.6: 0.60 0.06 0.01 0.01 0.14
7.8: 0.59 0.06 0.01 0.01 0.14
8.0: 0.57 0.06 0.01 0.01 0.14

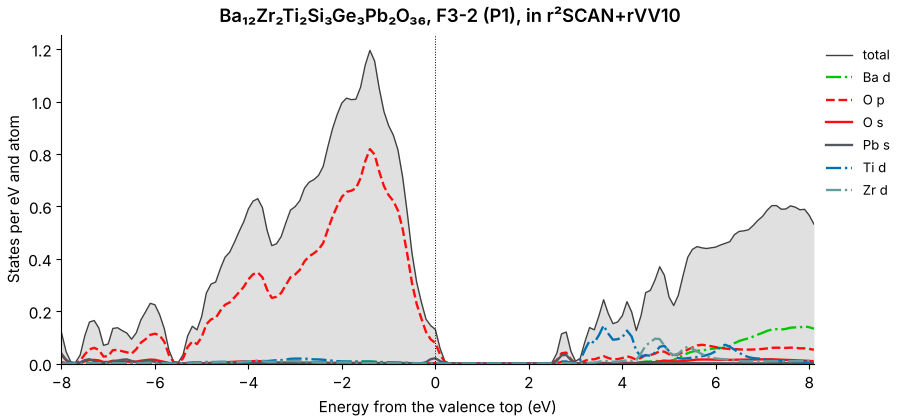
Density of states of F3-2, smeared by 0.1 eV. The gap on the k-mesh is 2.74 eV. The valence top has most weight on O p, and the conduction bottom on O p. No bands along a path were calculated for this cell of 60 atoms.

F3-24, an ordering of polymorph F3, has 60 atoms in the cell that was calculated.
Its relaxation, from the learned potential's structure, with the volume in Å³/atom, the pressure in GPa, the largest force in eV/Å and the energy in meV/atom above the last step's:
14.450 +1.86 27.326 +351.14
14.741 +0.94 27.031 +338.71
14.855 +1.23 25.646 +278.29
14.675 +1.93 24.293 +231.67
14.544 +3.00 21.446 +184.43
14.554 +2.98 18.116 +144.06
14.647 +2.98 14.809 +116.33
14.865 +2.23 11.849 +90.37
14.796 +2.26 9.754 +75.17
14.815 +1.77 7.277 +59.05
14.739 +1.95 4.842 +46.72
14.710 +1.40 3.590 +38.02
14.740 +0.68 2.220 +31.96
14.740 +0.68 2.219 +31.96
14.447 +2.05 2.126 +32.45
14.722 +0.64 1.836 +25.71
14.713 +0.37 1.667 +21.19
14.707 +0.31 1.482 +17.35
14.758 +0.01 1.120 +12.25
14.782 -0.09 1.419 +9.53
14.798 -0.15 1.037 +6.51
14.826 -0.32 1.089 +4.61
14.847 -0.27 0.669 +3.30
14.852 -0.28 0.643 +2.08
14.831 -0.24 0.538 +1.55
14.831 -0.24 0.415 +1.22
14.835 +0.06 1.014 +1.68
14.851 -0.39 0.924 +1.42
14.815 +0.29 1.099 +1.83
14.823 +0.05 0.860 +0.79
14.828 -0.08 0.709 +0.62
14.823 -0.07 0.363 +0.27
14.809 +0.05 0.395 +0.72
14.820 -0.02 0.131 +0.07
14.815 -0.06 0.101 +0.04
14.813 +0.08 0.036 +0.01
14.827 -0.03 0.052 +0.01
14.827 -0.05 0.052 +0.01
14.816 -0.08 0.010 0.00
Relaxed:
P1; a 10.273, b 10.363, c 10.413, α 119.6, β 102.5, γ 99.8
Ba 0.398 0.809 0.475
Ba 0.127 0.365 0.383
Ba 0.398 0.103 0.150
Ba 0.149 0.714 0.074
Ba 0.385 0.410 0.783
Ba 0.110 0.015 0.685
Ba 0.871 0.251 0.932
Ba 0.623 0.855 0.880
Ba 0.865 0.563 0.589
Ba 0.626 0.177 0.562
Ba 0.865 0.967 0.328
Ba 0.664 0.541 0.215
Zr 0.266 0.397 0.098
Zr 0.010 0.988 0.006
Ti 0.497 0.495 0.517
Ti 0.767 0.211 0.220
Si 0.251 0.107 0.402
Si 0.022 0.604 0.294
Si 0.751 0.847 0.610
Ge 0.022 0.354 0.725
Ge 0.501 0.767 0.142
Ge 0.485 0.152 0.877
Pb 0.238 0.730 0.750
Pb 0.772 0.586 0.929
O 0.398 0.612 0.616
O 0.131 0.519 0.206
O 0.393 0.969 0.842
O 0.130 0.182 0.020
O 0.380 0.427 0.305
O 0.145 0.372 0.890
O 0.330 0.977 0.346
O 0.129 0.859 0.922
O 0.612 0.344 0.428
O 0.135 0.452 0.675
O 0.383 0.780 0.001
O 0.124 0.743 0.474
O 0.400 0.289 0.983
O 0.908 0.164 0.634
O 0.391 0.612 0.146
O 0.162 0.118 0.514
O 0.366 0.284 0.481
O 0.139 0.070 0.236
O 0.885 0.127 0.104
O 0.437 0.122 0.692
O 0.908 0.468 0.287
O 0.636 0.669 0.533
O 0.871 0.894 0.777
O 0.594 0.897 0.341
O 0.920 0.480 0.803
O 0.644 0.345 0.299
O 0.879 0.810 0.010
O 0.648 0.035 0.170
O 0.879 0.277 0.413
O 0.650 0.201 0.013
O 0.835 0.820 0.490
O 0.619 0.684 0.049
O 0.668 0.972 0.668
O 0.672 0.384 0.896
O 0.939 0.663 0.189
O 0.626 0.537 0.711
Ba has 5 to 12 O at 2.57–3.22 Å (uncounted ones from 3.10); Zr has 6 O at 1.98–2.16 Å; Ti has 5 or 6 O at 1.77–2.17 Å, not counting any longer bonds; Si has 4 O at 1.61–1.69 Å; Ge has 4 O at 1.72–1.82 Å; Pb has 5 O at 1.99–2.52 Å (uncounted ones from 2.51); O–O contacts of 1.45 Å.
By those neighbours, the Ba polyhedra share corners, edges and faces with one another and form a three-dimensional network; the Zr polyhedra share corners with one another and form isolated groups; no two Ti share an anion; no two Si share an anion; no two Ge share an anion; no two Pb share an anion. All the bonds between cations and anions together form a three-dimensional network.

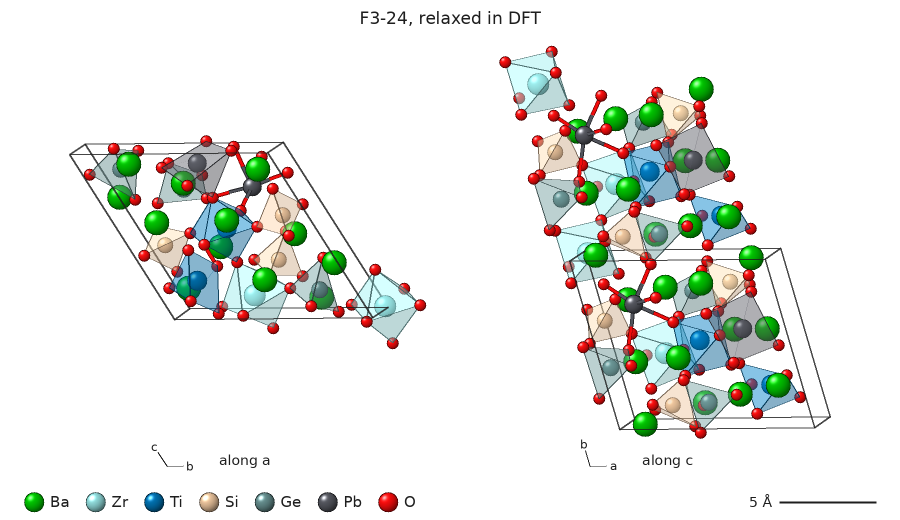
F3-24, relaxed in DFT, seen along a (left) and along c (right), with its conventional cell outlined. Polyhedra are drawn round Zr, Ti, Si, Ge and Pb where four to nine neighbours enclose it, and the bonds of Ba are left out.

Volume 14.82 Å³/atom. Energy +23.5 meV/atom above DFT's lowest, where the learned potential had +23.5 above its own lowest of these.
On the final k-mesh, 3×3×3, the largest force is 0.011 eV/Å.
The gap is 2.47 eV, and the smallest direct one 2.50 eV.
The valence top lies at k = (0.333, 0.333, 0.000) in the calculated cell's axes, and is 69% O p and 20% Pb s. Its inverse masses along x, y and z are 0.62, 0.14 and 0.22 per electron mass.
The conduction bottom lies at k = (0.000, 0.000, 0.000) in the calculated cell's axes, and is 45% O p, 33% Pb s and 7% O s. Its inverse masses along x, y and z are 0.18, 0.20 and 0.13 per electron mass.
The relaxation and the bands in r²SCAN+rVV10 took 7981 s on 16 CPU cores (AMD EPYC), not counting earlier runs of it.
In our DFT code, on that code's own k-mesh, r²SCAN without rVV10 gives a gap of 2.47 eV and the hybrid with 24.6% exact exchange 4.30 eV. That share is 1/ε∞, with ε∞ = 4.07 from r²SCAN's linear response for F1-1, since this one's own ε∞ wasn't calculated. Adding the shift gives 4.31 eV.
The density of states per eV and atom, smeared by 0.1 eV, against the energy in eV from the valence top. An orbital's share counts only what lies in the atoms' spheres. Energies with no states are left out. Columns: total, Ba d, Zr d, O p, Ti d.
-8.0: 0.09 0.00 0.00 0.03 0.00
-7.8: 0.11 0.00 0.00 0.03 0.00
-7.6: 0.01 0.00 0.00 0.00 0.00
-7.4: 0.02 0.00 0.00 0.01 0.00
-7.2: 0.14 0.00 0.00 0.05 0.00
-7.0: 0.06 0.00 0.00 0.02 0.00
-6.8: 0.17 0.00 0.00 0.07 0.00
-6.6: 0.16 0.00 0.00 0.07 0.00
-6.4: 0.18 0.00 0.00 0.08 0.00
-6.2: 0.22 0.00 0.00 0.10 0.00
-6.0: 0.17 0.00 0.00 0.10 0.00
-5.8: 0.05 0.00 0.00 0.03 0.00
-5.4: 0.04 0.00 0.00 0.02 0.00
-5.2: 0.14 0.00 0.00 0.08 0.00
-5.0: 0.25 0.00 0.00 0.14 0.01
-4.8: 0.28 0.00 0.01 0.15 0.00
-4.6: 0.43 0.00 0.01 0.24 0.01
-4.4: 0.48 0.00 0.01 0.27 0.01
-4.2: 0.54 0.00 0.01 0.29 0.00
-4.0: 0.63 0.00 0.01 0.34 0.01
-3.8: 0.55 0.00 0.01 0.30 0.01
-3.6: 0.39 0.00 0.01 0.22 0.01
-3.4: 0.45 0.00 0.01 0.25 0.01
-3.2: 0.56 0.00 0.01 0.31 0.02
-3.0: 0.60 0.00 0.01 0.34 0.02
-2.8: 0.70 0.00 0.01 0.41 0.02
-2.6: 0.69 0.00 0.00 0.42 0.02
-2.4: 0.88 0.01 0.00 0.54 0.02
-2.2: 1.03 0.01 0.00 0.65 0.02
-2.0: 1.00 0.01 0.00 0.65 0.01
-1.8: 0.99 0.01 0.00 0.65 0.01
-1.6: 1.02 0.01 0.00 0.69 0.01
-1.4: 1.08 0.01 0.00 0.74 0.01
-1.2: 1.07 0.01 0.00 0.75 0.01
-1.0: 1.02 0.01 0.00 0.72 0.01
-0.8: 0.79 0.00 0.00 0.57 0.00
-0.6: 0.41 0.00 0.00 0.30 0.00
-0.4: 0.25 0.00 0.00 0.19 0.00
-0.2: 0.10 0.00 0.00 0.07 0.00
0.0: 0.12 0.00 0.00 0.07 0.00
0.2: 0.01 0.00 0.00 0.01 0.00
2.4: 0.08 0.00 0.00 0.03 0.00
2.6: 0.08 0.00 0.00 0.03 0.00
3.0: 0.02 0.00 0.00 0.00 0.01
3.2: 0.18 0.00 0.00 0.02 0.12
3.4: 0.20 0.00 0.00 0.02 0.12
3.6: 0.09 0.00 0.00 0.01 0.05
3.8: 0.04 0.00 0.00 0.01 0.01
4.0: 0.20 0.01 0.01 0.03 0.06
4.2: 0.23 0.00 0.02 0.03 0.11
4.4: 0.24 0.00 0.04 0.03 0.08
4.6: 0.29 0.01 0.09 0.03 0.05
4.8: 0.29 0.01 0.07 0.03 0.04
5.0: 0.27 0.01 0.04 0.03 0.06
5.2: 0.35 0.03 0.06 0.04 0.05
5.4: 0.44 0.04 0.07 0.06 0.03
5.6: 0.46 0.05 0.04 0.07 0.03
5.8: 0.44 0.06 0.02 0.07 0.03
6.0: 0.46 0.07 0.01 0.06 0.03
6.2: 0.43 0.07 0.01 0.05 0.03
6.4: 0.52 0.09 0.01 0.06 0.05
6.6: 0.52 0.09 0.01 0.05 0.04
6.8: 0.60 0.12 0.01 0.06 0.03
7.0: 0.61 0.12 0.01 0.06 0.02
7.2: 0.60 0.13 0.01 0.06 0.02
7.4: 0.60 0.13 0.01 0.06 0.02
7.6: 0.61 0.14 0.01 0.06 0.01
7.8: 0.53 0.12 0.01 0.05 0.01
8.0: 0.52 0.13 0.01 0.05 0.01

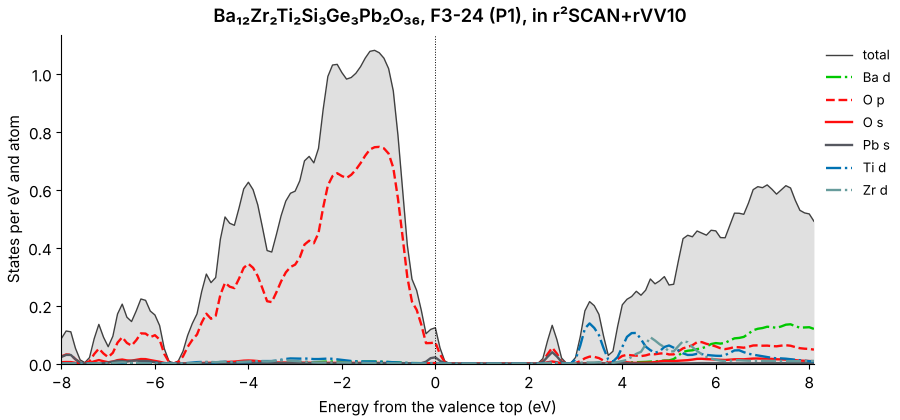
Density of states of F3-24, smeared by 0.1 eV. The gap on the k-mesh is 2.47 eV. The valence top has most weight on O p, and the conduction bottom on O p. No bands along a path were calculated for this cell of 60 atoms.

F3-6, an ordering of polymorph F3, has 60 atoms in the cell that was calculated.
Its relaxation, from the learned potential's structure, with the volume in Å³/atom, the pressure in GPa, the largest force in eV/Å and the energy in meV/atom above the last step's:
14.596 +1.45 0.454 +1.28
14.685 -0.01 0.090 +0.07
14.722 -0.15 0.056 +0.06
14.700 +0.36 0.030 -0.01
14.727 -0.14 0.016 +0.02
14.712 +0.01 0.015 0.00
Relaxed:
P1; a 10.169, b 10.352, c 10.374, α 67.5, β 61.1, γ 78.4
Ba 0.337 0.623 0.490
Ba 0.975 0.875 0.384
Ba 0.983 0.614 0.132
Ba 0.632 0.889 0.066
Ba 0.636 0.612 0.791
Ba 0.306 0.887 0.706
Ba 0.314 0.136 0.945
Ba 0.000 0.395 0.870
Ba 0.984 0.144 0.597
Ba 0.622 0.340 0.584
Ba 0.622 0.095 0.350
Ba 0.345 0.331 0.207
Zr 0.309 0.740 0.100
Zr 0.981 0.003 0.003
Ti 0.996 0.517 0.499
Ti 0.985 0.235 0.236
Si 0.615 0.961 0.725
Si 0.286 0.983 0.311
Si 0.284 0.531 0.872
Ge 0.693 0.732 0.392
Ge 0.261 0.256 0.604
Ge 0.698 0.267 0.913
Pb 0.956 0.780 0.750
Pb 0.654 0.490 0.176
O 0.997 0.608 0.614
O 0.310 0.869 0.221
O 0.161 0.625 0.807
O 0.161 0.887 0.034
O 0.117 0.634 0.300
O 0.492 0.852 0.896
O 0.661 0.625 0.311
O 0.980 0.878 0.898
O 0.920 0.404 0.422
O 0.702 0.869 0.610
O 0.788 0.634 0.968
O 0.202 0.895 0.497
O 0.303 0.617 0.972
O 0.509 0.083 0.665
O 0.450 0.605 0.170
O 0.524 0.814 0.473
O 0.799 0.632 0.491
O 0.823 0.865 0.228
O 0.999 0.132 0.111
O 0.446 0.534 0.725
O 0.169 0.107 0.268
O 0.147 0.380 0.519
O 0.120 0.143 0.790
O 0.523 0.349 0.380
O 0.726 0.012 0.766
O 0.052 0.352 0.311
O 0.788 0.115 0.989
O 0.871 0.384 0.167
O 0.851 0.141 0.417
O 0.205 0.383 0.998
O 0.318 0.144 0.497
O 0.650 0.367 0.037
O 0.312 0.348 0.681
O 0.538 0.249 0.905
O 0.447 0.051 0.235
O 0.831 0.365 0.726
Ba has 7 to 11 O at 2.55–3.22 Å (uncounted ones from 3.07); Zr has 6 O at 1.99–2.20 Å; Ti has 5 O at 1.73–2.15 Å, not counting any longer bonds; Si has 4 O at 1.60–1.70 Å; Ge has 4 O at 1.72–1.85 Å; Pb has 5 or 6 O at 2.01–2.65 Å; O–O contacts of 1.45 Å.
By those neighbours, the Ba polyhedra share corners, edges and faces with one another and form a three-dimensional network; the Zr polyhedra share corners with one another and form isolated groups; no two Ti share an anion; no two Si share an anion; no two Ge share an anion; the Pb polyhedra share corners with one another and form isolated groups. All the bonds between cations and anions together form a three-dimensional network.

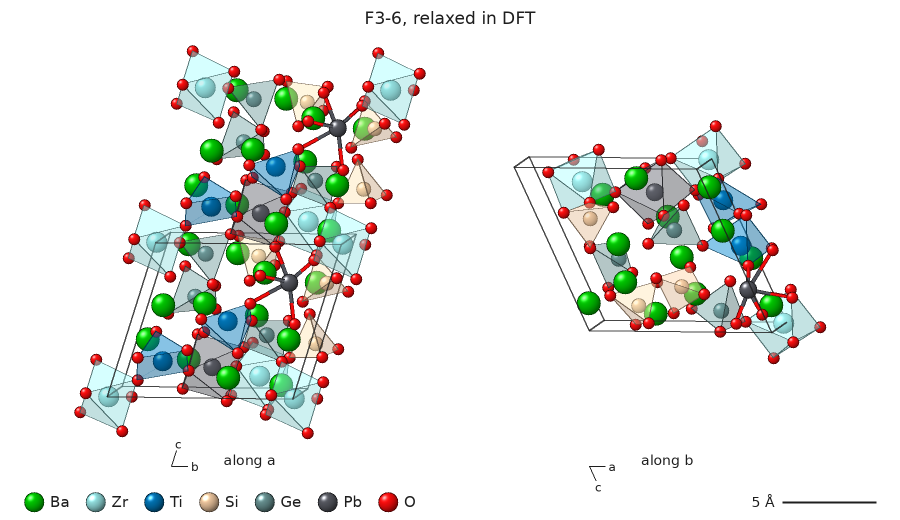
F3-6, relaxed in DFT, seen along a (left) and along b (right), with its conventional cell outlined. Polyhedra are drawn round Zr, Ti, Si, Ge and Pb where four to nine neighbours enclose it, and the bonds of Ba are left out.

Volume 14.71 Å³/atom. Energy +19.4 meV/atom above DFT's lowest, where the learned potential had +19.8 above its own lowest of these.
On the final k-mesh, 3×3×3, the largest force is 0.015 eV/Å.
The gap is 2.82 eV, and the smallest direct one 2.83 eV.
The valence top lies at k = (0.000, -0.333, 0.333) in the calculated cell's axes, and is 72% O p and 17% Pb s. Its inverse masses along x, y and z are 0.25, 0.47 and 0.21 per electron mass.
The conduction bottom lies at k = (0.333, 0.333, 0.000) in the calculated cell's axes, and is 39% O p, 31% Pb s, 7% Ti d, 7% O s and 6% Pb p. Its inverse masses along x, y and z are 0.08, 0.14 and 0.09 per electron mass.
The relaxation and the bands in r²SCAN+rVV10 took 9265 s on 16 CPU cores (AMD EPYC).
In our DFT code, on that code's own k-mesh, r²SCAN without rVV10 gives a gap of 2.82 eV and the hybrid with 24.6% exact exchange 4.63 eV. That share is 1/ε∞, with ε∞ = 4.07 from r²SCAN's linear response for F1-1, since this one's own ε∞ wasn't calculated. Adding the shift gives 4.63 eV.
The density of states per eV and atom, smeared by 0.1 eV, against the energy in eV from the valence top. An orbital's share counts only what lies in the atoms' spheres. Energies with no states are left out. Columns: total, O p, Ti d, Zr d, Ba d.
-8.0: 0.13 0.04 0.00 0.00 0.00
-7.8: 0.02 0.01 0.00 0.00 0.00
-7.4: 0.07 0.03 0.00 0.00 0.00
-7.2: 0.21 0.07 0.00 0.00 0.00
-7.0: 0.19 0.07 0.00 0.00 0.00
-6.8: 0.02 0.01 0.00 0.00 0.00
-6.6: 0.05 0.02 0.00 0.00 0.00
-6.4: 0.18 0.08 0.00 0.00 0.00
-6.2: 0.11 0.05 0.00 0.00 0.00
-6.0: 0.19 0.10 0.00 0.00 0.00
-5.8: 0.22 0.12 0.00 0.00 0.00
-5.6: 0.08 0.05 0.00 0.00 0.00
-5.2: 0.10 0.06 0.00 0.00 0.00
-5.0: 0.12 0.07 0.00 0.00 0.00
-4.8: 0.29 0.16 0.01 0.00 0.00
-4.6: 0.33 0.18 0.01 0.01 0.00
-4.4: 0.39 0.21 0.01 0.00 0.00
-4.2: 0.44 0.24 0.00 0.00 0.00
-4.0: 0.57 0.31 0.01 0.01 0.00
-3.8: 0.63 0.35 0.01 0.01 0.00
-3.6: 0.59 0.33 0.01 0.01 0.00
-3.4: 0.43 0.24 0.01 0.01 0.00
-3.2: 0.50 0.28 0.01 0.01 0.00
-3.0: 0.60 0.34 0.02 0.01 0.00
-2.8: 0.62 0.35 0.02 0.01 0.00
-2.6: 0.69 0.41 0.02 0.01 0.00
-2.4: 0.75 0.45 0.02 0.00 0.01
-2.2: 0.87 0.54 0.01 0.00 0.01
-2.0: 0.95 0.60 0.01 0.00 0.01
-1.8: 1.00 0.65 0.01 0.00 0.01
-1.6: 1.02 0.68 0.01 0.00 0.01
-1.4: 1.14 0.77 0.01 0.00 0.01
-1.2: 1.18 0.81 0.01 0.00 0.01
-1.0: 0.95 0.67 0.00 0.00 0.01
-0.8: 0.80 0.57 0.00 0.00 0.00
-0.6: 0.67 0.48 0.00 0.00 0.00
-0.4: 0.44 0.32 0.00 0.00 0.00
-0.2: 0.27 0.19 0.00 0.00 0.00
0.0: 0.17 0.11 0.00 0.00 0.00
0.2: 0.01 0.01 0.00 0.00 0.00
2.6: 0.01 0.00 0.00 0.00 0.00
2.8: 0.13 0.04 0.01 0.00 0.00
3.0: 0.03 0.01 0.00 0.00 0.00
3.2: 0.02 0.00 0.01 0.00 0.00
3.4: 0.15 0.02 0.10 0.00 0.00
3.6: 0.22 0.03 0.13 0.01 0.00
3.8: 0.14 0.02 0.09 0.01 0.00
4.0: 0.14 0.01 0.09 0.01 0.00
4.2: 0.21 0.03 0.11 0.01 0.00
4.4: 0.15 0.02 0.07 0.02 0.00
4.6: 0.32 0.04 0.04 0.08 0.01
4.8: 0.42 0.05 0.07 0.11 0.01
5.0: 0.23 0.03 0.03 0.05 0.01
5.2: 0.22 0.03 0.02 0.03 0.02
5.4: 0.36 0.05 0.02 0.05 0.03
5.6: 0.41 0.06 0.02 0.06 0.04
5.8: 0.45 0.07 0.03 0.04 0.05
6.0: 0.43 0.07 0.04 0.02 0.06
6.2: 0.49 0.06 0.07 0.02 0.06
6.4: 0.48 0.06 0.07 0.01 0.07
6.6: 0.48 0.05 0.04 0.01 0.08
6.8: 0.53 0.05 0.02 0.01 0.10
7.0: 0.54 0.05 0.02 0.01 0.11
7.2: 0.61 0.06 0.01 0.01 0.13
7.4: 0.58 0.06 0.01 0.01 0.13
7.6: 0.62 0.06 0.01 0.01 0.14
7.8: 0.59 0.06 0.01 0.01 0.14
8.0: 0.54 0.05 0.01 0.01 0.13
8.2: 0.53 0.05 0.00 0.01 0.13

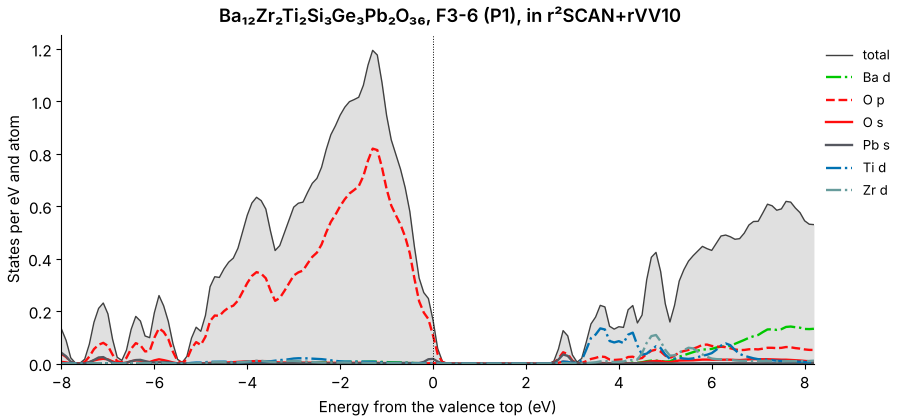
Density of states of F3-6, smeared by 0.1 eV. The gap on the k-mesh is 2.82 eV. The valence top has most weight on O p, and the conduction bottom on O p. No bands along a path were calculated for this cell of 60 atoms.

S1515, an ordered state, has 60 atoms in the cell that was calculated.
Its relaxation, from the learned potential's structure, with the volume in Å³/atom, the pressure in GPa, the largest force in eV/Å and the energy in meV/atom above the last step's:
14.454 +1.52 0.424 +1.37
14.730 +0.38 0.425 +1.78
14.535 -0.05 0.048 +0.08
14.521 -0.03 0.050 +0.04
14.503 -0.01 0.026 0.00
Relaxed:
P1; a 7.294, b 10.427, c 12.316, α 74.5, β 74.6, γ 85.6
Ba 0.121 0.090 0.262
Ba 0.513 0.024 0.989
Ba 0.941 0.942 0.767
Ba 0.690 0.181 0.506
Ba 0.815 0.768 0.232
Ba 0.155 0.679 0.994
Ba 0.566 0.566 0.752
Ba 0.349 0.836 0.516
Ba 0.394 0.422 0.239
Ba 0.758 0.332 0.986
Ba 0.299 0.243 0.743
Ba 0.019 0.496 0.480
Zr 0.865 0.832 0.500
Zr 0.078 0.578 0.742
Ti 0.188 0.177 0.496
Ti 0.901 0.422 0.233
Si 0.036 0.037 0.026
Si 0.836 0.275 0.719
Si 0.220 0.333 0.992
Ge 0.469 0.923 0.735
Ge 0.533 0.540 0.474
Ge 0.313 0.762 0.268
Pb 0.639 0.676 0.994
Pb 0.618 0.085 0.255
O 0.794 0.178 0.848
O 0.671 0.346 0.657
O 0.070 0.273 0.387
O 0.778 0.525 0.133
O 0.136 0.373 0.116
O 0.435 0.303 0.928
O 0.980 0.195 0.631
O 0.692 0.441 0.395
O 0.799 0.820 0.001
O 0.589 0.058 0.742
O 0.006 0.981 0.510
O 0.784 0.249 0.261
O 0.465 0.810 0.872
O 0.302 0.004 0.657
O 0.755 0.950 0.365
O 0.465 0.199 0.151
O 0.807 0.043 0.087
O 0.123 0.011 0.900
O 0.629 0.845 0.631
O 0.380 0.091 0.405
O 0.478 0.526 0.999
O 0.240 0.715 0.751
O 0.685 0.664 0.480
O 0.453 0.896 0.256
O 0.143 0.445 0.892
O 0.994 0.686 0.597
O 0.394 0.619 0.370
O 0.129 0.933 0.120
O 0.378 0.705 0.142
O 0.841 0.625 0.845
O 0.353 0.520 0.607
O 0.083 0.782 0.354
O 0.104 0.191 0.016
O 0.958 0.403 0.723
O 0.329 0.302 0.504
O 0.041 0.545 0.253
Ba has 7 to 11 O at 2.59–3.31 Å (uncounted ones from 3.13); Zr has 6 O at 1.96–2.39 Å; Ti has 4 or 5 O at 1.76–2.21 Å, not counting any longer bonds; Si has 4 O at 1.60–1.69 Å; Ge has 4 O at 1.74–1.84 Å; Pb has 6 O at 2.00–2.38 Å.
By those neighbours, the Ba polyhedra share corners, edges and faces with one another and form a three-dimensional network; the Zr polyhedra share corners with one another and form isolated groups; no two Ti share an anion; the Si polyhedra share corners with one another and form isolated groups; the Ge polyhedra share corners with one another and form isolated groups; no two Pb share an anion. All the bonds between cations and anions together form a three-dimensional network.

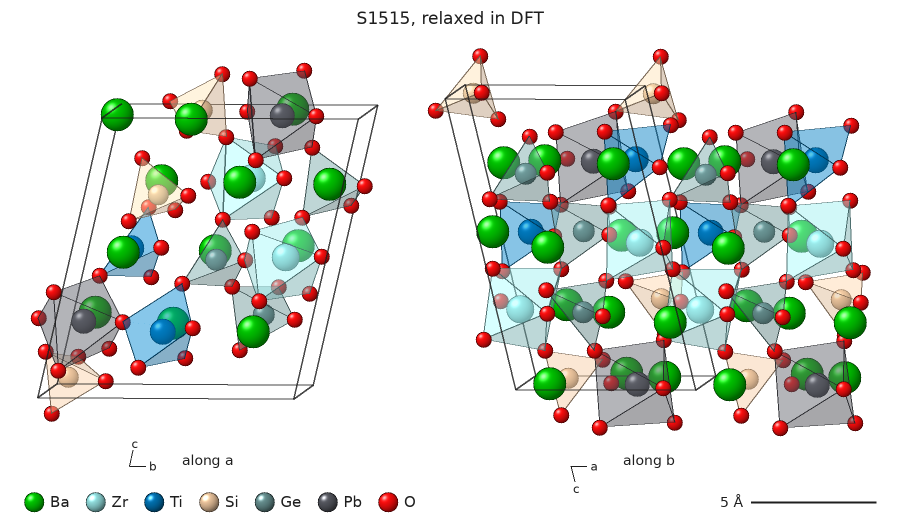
S1515, relaxed in DFT, seen along a (left) and along b (right), with its conventional cell outlined. Polyhedra are drawn round Zr, Ti, Si, Ge and Pb, and the bonds of Ba are left out.

Volume 14.50 Å³/atom. Energy +31.2 meV/atom above DFT's lowest, where the learned potential had +30.4 above its own lowest of these.
On the final k-mesh, 4×3×2, the largest force is 0.022 eV/Å.
The gap is 2.79 eV, and the smallest direct one 2.83 eV.
The valence top lies at k = (0.500, 0.000, 0.500) in the calculated cell's axes, and is 97% O p. Its inverse masses along x, y and z are 0.19, 0.13 and 0.20 per electron mass.
The conduction bottom lies at k = (0.000, 0.000, 0.000) in the calculated cell's axes, and is 42% O p, 32% Pb s, 8% O s, 4% Ti d and 3% Ge s. Its inverse masses along x, y and z are 0.44, 0.41 and 0.38 per electron mass.
The relaxation and the bands in r²SCAN+rVV10 took 8249 s on 16 CPU cores (AMD EPYC).
In our DFT code, on that code's own k-mesh, r²SCAN without rVV10 gives a gap of 2.82 eV and the hybrid with 24.6% exact exchange 4.93 eV. That share is 1/ε∞, with ε∞ = 4.07 from r²SCAN's linear response for F1-1, since this one's own ε∞ wasn't calculated. Adding the shift gives 4.90 eV.
The density of states per eV and atom, smeared by 0.1 eV, against the energy in eV from the valence top. An orbital's share counts only what lies in the atoms' spheres. Energies with no states are left out. Columns: total, O p, Ti d, Zr d, Ba d, Pb s.
-8.0: 0.13 0.06 0.00 0.00 0.00 0.00
-7.8: 0.03 0.02 0.00 0.00 0.00 0.00
-7.6: 0.03 0.01 0.00 0.00 0.00 0.01
-7.4: 0.23 0.07 0.00 0.00 0.00 0.06
-7.2: 0.08 0.02 0.00 0.00 0.00 0.02
-6.8: 0.04 0.01 0.00 0.00 0.00 0.00
-6.6: 0.12 0.05 0.00 0.00 0.00 0.01
-6.4: 0.10 0.04 0.00 0.00 0.00 0.01
-6.2: 0.10 0.04 0.00 0.00 0.00 0.01
-6.0: 0.13 0.06 0.00 0.00 0.00 0.00
-5.8: 0.06 0.03 0.00 0.00 0.00 0.00
-5.6: 0.11 0.06 0.00 0.00 0.00 0.00
-5.2: 0.03 0.02 0.00 0.00 0.00 0.00
-5.0: 0.17 0.09 0.00 0.00 0.00 0.00
-4.8: 0.30 0.17 0.00 0.00 0.00 0.00
-4.6: 0.35 0.19 0.00 0.00 0.00 0.00
-4.4: 0.34 0.18 0.00 0.00 0.00 0.00
-4.2: 0.38 0.21 0.00 0.00 0.00 0.00
-4.0: 0.36 0.20 0.00 0.01 0.00 0.00
-3.8: 0.40 0.22 0.00 0.01 0.00 0.00
-3.6: 0.40 0.22 0.01 0.01 0.00 0.00
-3.4: 0.49 0.27 0.01 0.01 0.00 0.00
-3.2: 0.51 0.28 0.01 0.01 0.00 0.00
-3.0: 0.60 0.34 0.02 0.01 0.00 0.00
-2.8: 0.73 0.42 0.03 0.01 0.00 0.00
-2.6: 0.83 0.48 0.03 0.01 0.00 0.00
-2.4: 0.78 0.46 0.02 0.01 0.00 0.00
-2.2: 0.76 0.46 0.02 0.01 0.00 0.00
-2.0: 0.85 0.53 0.01 0.01 0.01 0.00
-1.8: 0.96 0.61 0.01 0.01 0.01 0.00
-1.6: 1.00 0.66 0.01 0.00 0.01 0.00
-1.4: 1.10 0.73 0.01 0.00 0.01 0.00
-1.2: 1.15 0.78 0.01 0.00 0.01 0.00
-1.0: 1.18 0.82 0.01 0.00 0.01 0.00
-0.8: 1.11 0.78 0.00 0.00 0.01 0.00
-0.6: 0.86 0.61 0.00 0.00 0.00 0.00
-0.4: 0.60 0.44 0.00 0.00 0.00 0.00
-0.2: 0.30 0.22 0.00 0.00 0.00 0.00
0.0: 0.15 0.11 0.00 0.00 0.00 0.00
0.2: 0.01 0.01 0.00 0.00 0.00 0.00
2.6: 0.01 0.00 0.00 0.00 0.00 0.00
2.8: 0.11 0.04 0.01 0.00 0.00 0.03
3.0: 0.06 0.02 0.00 0.00 0.00 0.02
3.2: 0.13 0.05 0.01 0.00 0.00 0.04
3.4: 0.06 0.02 0.02 0.00 0.00 0.01
3.6: 0.13 0.01 0.09 0.00 0.00 0.00
3.8: 0.04 0.00 0.03 0.00 0.00 0.00
4.0: 0.14 0.02 0.09 0.00 0.00 0.00
4.2: 0.16 0.02 0.10 0.00 0.00 0.00
4.4: 0.38 0.05 0.21 0.01 0.00 0.00
4.6: 0.29 0.04 0.15 0.01 0.00 0.00
4.8: 0.19 0.02 0.02 0.06 0.01 0.00
5.0: 0.29 0.04 0.02 0.08 0.01 0.00
5.2: 0.27 0.03 0.03 0.07 0.01 0.00
5.4: 0.33 0.04 0.03 0.07 0.03 0.00
5.6: 0.33 0.04 0.03 0.06 0.03 0.00
5.8: 0.32 0.04 0.02 0.05 0.04 0.00
6.0: 0.32 0.04 0.03 0.04 0.04 0.00
6.2: 0.35 0.04 0.04 0.02 0.05 0.00
6.4: 0.41 0.04 0.04 0.01 0.06 0.00
6.6: 0.44 0.05 0.03 0.01 0.07 0.00
6.8: 0.49 0.05 0.03 0.01 0.09 0.00
7.0: 0.52 0.05 0.03 0.01 0.10 0.00
7.2: 0.57 0.06 0.02 0.01 0.11 0.00
7.4: 0.60 0.06 0.01 0.01 0.12 0.00
7.6: 0.60 0.06 0.01 0.01 0.13 0.00
7.8: 0.62 0.06 0.01 0.01 0.14 0.00
8.0: 0.62 0.06 0.01 0.01 0.14 0.00
8.2: 0.58 0.06 0.01 0.01 0.14 0.00
8.4: 0.52 0.05 0.01 0.01 0.13 0.00

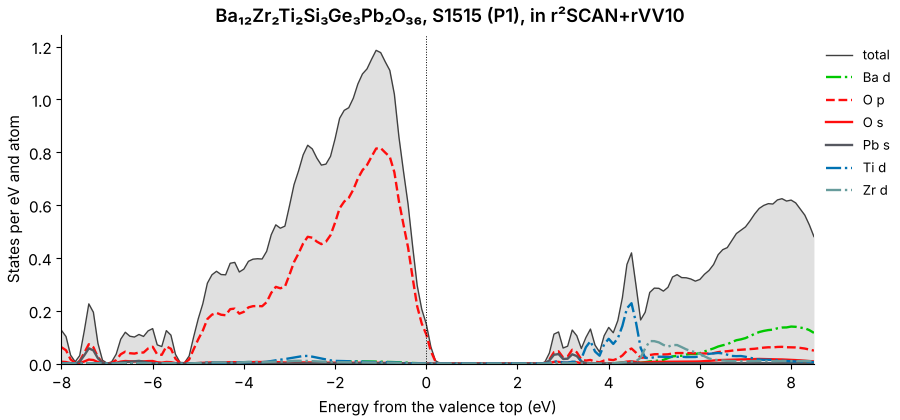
Density of states of S1515, smeared by 0.1 eV. The gap on the k-mesh is 2.79 eV. The valence top has most weight on O p, and the conduction bottom on O p. No bands along a path were calculated for this cell of 60 atoms.
